# The electronic properties of each polymorph of KRbV3AgO9

The nominal charges in KRbV3AgO9 are K +1, Rb +1, V +5, Ag +1 and O -2. A search with a learned interatomic potential found its low states, of which a few were chosen to stand for the rest. The states were relaxed in DFT (VASP 6.6.1, r²SCAN+rVV10, PAW, a cutoff of 600 eV, no spin-orbit coupling and no U), keeping their symmetry. They were picked by the potential's energies, as the lowest states of the close polymorphs and of some unlike ones, with samples of the orderings, so some low states are left out. The relaxations used a coarser k-mesh than the final energies and bands. A structure is given by its space group, its conventional cell in Å and degrees, and one atom of each site, with its Wyckoff position and fractional coordinates. Wave vectors and meshes refer to the primitive cell that was calculated, which isn't always the one printed. An atom's neighbours are those within 1.2 times the distance of its nearest, with each distance scaled by the two atoms' covalent radii, and any within the sum of those radii.

The states, with their space group (at a looser tolerance than in the listed structures), their energy in meV per atom above the lowest in DFT and in the learned potential, their volume in Å³/atom, and their r²SCAN+rVV10 gap in eV:
F1-1 (one ordering of polymorph F1), C2/c: 0.0, 0.0, 15.63, 2.15 (4.42 in the hybrid)
F1-3 (an ordering of polymorph F1), P1: +1.5, +1.2, 15.62, 2.18 (4.45 in the hybrid)
F1-11 (an ordering of polymorph F1), C2: +2.6, +2.0, 15.65, 2.08 (4.32 in the hybrid)
F1-28 (an ordering of polymorph F1), P1: +5.2, +4.4, 15.67, 2.13 (4.39 in the hybrid)
F3-1 (one ordering of polymorph F3), P1: +13.6, +11.7, 15.67, 2.17 (4.44 in the hybrid)
S507 (an ordered state of polymorph S516), P1: +15.7, +13.8, 15.04, 2.21 (4.57 in the hybrid)
F3-38 (an ordering of polymorph F3), P1: +15.8, +13.8, 15.69, 2.18 (4.45 in the hybrid)
S655 (an ordered state), P1: +16.9, +14.7, 15.06, 2.26 (4.64 in the hybrid)
S938 (an ordered state), P1: +18.5, +16.0, 16.14, 2.10 (4.37 in the hybrid)
F3-193 (an ordering of polymorph F3), P1: +20.2, +16.8, 15.89, 2.17 (4.44 in the hybrid)
F2-1 (one ordering of polymorph F2), P1: +22.9, +10.9, 15.56, 2.16 (4.49 in the hybrid)
S315 (an ordered state), P1: +24.2, +12.1, 15.67, 1.99 (4.27 in the hybrid)
F2-35 (an ordering of polymorph F2), P1: +24.4, +12.8, 15.89, 2.20 (4.50 in the hybrid)
S336 (an ordered state of polymorph S315), P1: +24.7, +12.4, 15.72, 2.03 (4.34 in the hybrid)
S290 (an ordered state), P-1: +24.8, +11.8, 15.80, 1.93 (4.26 in the hybrid)
S380 (an ordered state of polymorph S290), P1: +24.8, +12.8, 15.61, 1.92 (4.23 in the hybrid)
S292 (an ordered state of polymorph S315), P21: +24.9, +11.8, 15.81, 2.06 (4.40 in the hybrid)
F3-389 (an ordering of polymorph F3), P1: +24.9, +21.1, 15.67, 2.04 (4.32 in the hybrid)
F2-455 (an ordering of polymorph F2), P1: +25.7, +15.2, 15.95, 2.10 (4.36 in the hybrid)
F1-SQS (a special quasirandom structure of polymorph F1), P1: +27.7, +24.6, 16.00, 2.21 (4.49 in the hybrid)
F2-901 (an ordering of polymorph F2), P1: +27.7, +16.5, 15.94, 2.12 (4.39 in the hybrid)
F4-1 (one ordering of polymorph F4), P1: +39.5, +35.0, 15.88, 2.37 (4.68 in the hybrid)
S1708 (an ordered state), P1: +41.8, +36.4, 17.85, 1.96 (4.29 in the hybrid)
F4-232 (an ordering of polymorph F4), P1: +45.4, +39.7, 16.06, 2.33 (4.64 in the hybrid)
The hybrid's share of exact exchange is 1/ε∞. For F2-1, F3-1, S290, S507, S655, F2-455, S938, F3-193, F4-1, S1708, F4-232, F3-38, F3-389, F2-35, F2-901, S380, S292, S315 and S336 it was taken from another low structure's ε∞. Any other ordering takes its framework's.

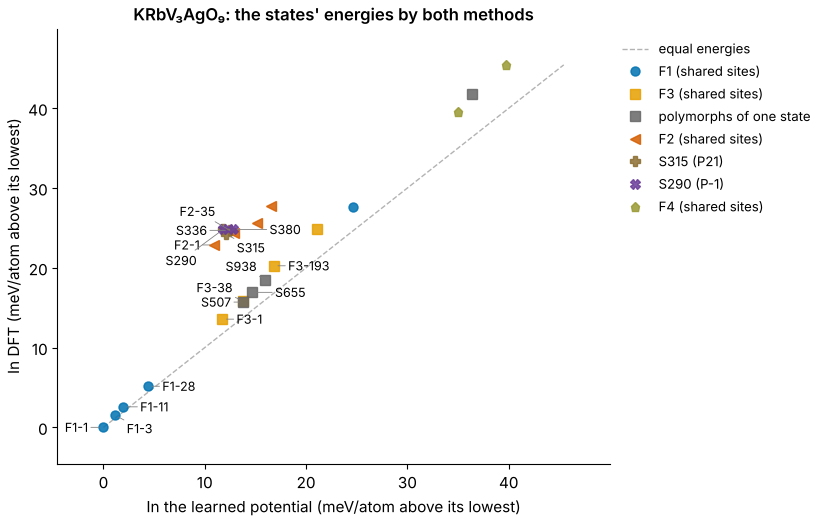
The static energies of the 24 states relaxed in r²SCAN+rVV10 against the learned potential's, by polymorph. Both put F1-1 lowest. After a common shift the two differ by 4.8 meV/atom, as a root mean square.

## Each polymorph's properties

Each polymorph has its own properties, averaged over its own orderings and no others. An ordering's share is the potential's, for all the orderings that it stands for, times the Boltzmann factor of what DFT changes in the energy of its cell. Where one ordering's DFT energy is rough, its polymorph keeps the potential's shares, and DFT moves no weight. An error of 1 meV per atom in a large cell is several kT, so DFT's shares can fall on one ordering by chance, and the average under the potential's own shares follows in brackets. The spread is that over the orderings. The polymorphs' properties are for static structures, with no thermal expansion and no shift of the gap by vibrations.

Polymorph F1 at 100 K: F1-1 100%. That is 1.0 effective orderings, and DFT moved 0.1% of the weight.
volume: 15.63 Å³/atom, spread 0.00 (15.63)
r²SCAN+rVV10 gap: 2.154 eV, spread 0.000 (2.154)
r²SCAN+rVV10 direct gap: 2.155 eV, spread 0.000 (2.155)
gap in the hybrid: 4.421 eV, spread 0.000 (4.421)
mean inverse hole mass: 0.01 per electron mass, spread 0.00 (0.01)
mean inverse electron mass: 0.21 per electron mass
framework's ε∞: 3.75

Polymorph F1 at 200 K: F1-1 97%, F1-3 2.8%. That is 1.1 effective orderings, and DFT moved 8.8% of the weight.
volume: 15.63 Å³/atom, spread 0.00 (15.63)
r²SCAN+rVV10 gap: 2.154 eV, spread 0.006 (2.154)
r²SCAN+rVV10 direct gap: 2.156 eV, spread 0.007 (2.156)
gap in the hybrid: 4.421 eV, spread 0.008 (4.420)
mean inverse hole mass: 0.01 per electron mass, spread 0.01 (0.01)
mean inverse electron mass: 0.21 per electron mass, spread 0.00 (0.21)
framework's ε∞: 3.75

Polymorph F1 at 300 K: F1-1 81%, F1-3 14%, F1-11 5.2%. That is 1.5 effective orderings, and DFT moved 21% of the weight.
volume: 15.63 Å³/atom, spread 0.01 (15.63)
r²SCAN+rVV10 gap: 2.153 eV, spread 0.018 (2.148)
r²SCAN+rVV10 direct gap: 2.157 eV, spread 0.018 (2.155)
gap in the hybrid: 4.419 eV, spread 0.026 (4.411)
mean inverse hole mass: 0.01 per electron mass, spread 0.02 (0.02)
mean inverse electron mass: 0.21 per electron mass, spread 0.00 (0.21)
framework's ε∞: 3.75

Polymorph F1 at 450 K: F1-1 50%, F1-3 29%, F1-11 20%. That is 2.6 effective orderings, and DFT moved 18% of the weight.
volume: 15.63 Å³/atom, spread 0.01 (15.64)
r²SCAN+rVV10 gap: 2.146 eV, spread 0.034 (2.137)
r²SCAN+rVV10 direct gap: 2.154 eV, spread 0.030 (2.148)
gap in the hybrid: 4.407 eV, spread 0.048 (4.394)
mean inverse hole mass: 0.03 per electron mass, spread 0.02 (0.03)
mean inverse electron mass: 0.21 per electron mass, spread 0.00 (0.21)
framework's ε∞: 3.75

Polymorph F1 at 600 K: F1-11 33%, F1-3 32%, F1-1 32%, F1-28 2.9%. That is 3.2 effective orderings, and DFT moved 12% of the weight.
volume: 15.64 Å³/atom, spread 0.01 (15.64)
r²SCAN+rVV10 gap: 2.137 eV, spread 0.040 (2.130)
r²SCAN+rVV10 direct gap: 2.148 eV, spread 0.036 (2.142)
gap in the hybrid: 4.394 eV, spread 0.056 (4.383)
mean inverse hole mass: 0.03 per electron mass, spread 0.02 (0.04)
mean inverse electron mass: 0.21 per electron mass, spread 0.00 (0.21)
framework's ε∞: 3.75

Polymorph F1 at 750 K: F1-11 40%, F1-3 31%, F1-1 22%, F1-28 6.9%. That is 3.2 effective orderings, and DFT moved 9.4% of the weight.
volume: 15.64 Å³/atom, spread 0.01 (15.64)
r²SCAN+rVV10 gap: 2.131 eV, spread 0.042 (2.125)
r²SCAN+rVV10 direct gap: 2.143 eV, spread 0.037 (2.139)
gap in the hybrid: 4.386 eV, spread 0.059 (4.377)
mean inverse hole mass: 0.04 per electron mass, spread 0.02 (0.04)
mean inverse electron mass: 0.21 per electron mass, spread 0.00 (0.21)
framework's ε∞: 3.75

Polymorph F1 at 900 K: F1-11 43%, F1-3 29%, F1-1 16%, F1-28 12%. That is 3.2 effective orderings, and DFT moved 7.5% of the weight.
volume: 15.64 Å³/atom, spread 0.02 (15.65)
r²SCAN+rVV10 gap: 2.127 eV, spread 0.041 (2.122)
r²SCAN+rVV10 direct gap: 2.140 eV, spread 0.037 (2.136)
gap in the hybrid: 4.380 eV, spread 0.058 (4.374)
mean inverse hole mass: 0.04 per electron mass, spread 0.02 (0.04)
mean inverse electron mass: 0.21 per electron mass, spread 0.00 (0.21)
framework's ε∞: 3.75

Polymorph F1 at 1050 K: F1-11 43%, F1-3 26%, F1-28 18%, F1-1 13%. That is 3.3 effective orderings, and DFT moved 6.1% of the weight.
volume: 15.65 Å³/atom, spread 0.02 (15.65)
r²SCAN+rVV10 gap: 2.124 eV, spread 0.040 (2.121)
r²SCAN+rVV10 direct gap: 2.138 eV, spread 0.036 (2.135)
gap in the hybrid: 4.377 eV, spread 0.057 (4.372)
mean inverse hole mass: 0.04 per electron mass, spread 0.02 (0.05)
mean inverse electron mass: 0.21 per electron mass, spread 0.00 (0.21)
framework's ε∞: 3.75

Polymorph F1 at 1200 K: F1-11 42%, F1-28 24%, F1-3 24%, F1-1 10%. That is 3.3 effective orderings, and DFT moved 5.0% of the weight.
volume: 15.65 Å³/atom, spread 0.02 (15.65)
r²SCAN+rVV10 gap: 2.123 eV, spread 0.039 (2.120)
r²SCAN+rVV10 direct gap: 2.137 eV, spread 0.035 (2.135)
gap in the hybrid: 4.375 eV, spread 0.055 (4.372)
mean inverse hole mass: 0.05 per electron mass, spread 0.02 (0.05)
mean inverse electron mass: 0.21 per electron mass, spread 0.00 (0.21)
framework's ε∞: 3.75

Polymorph F1 at 1500 K: F1-11 38%, F1-28 36%, F1-3 19%, F1-1 6.8%. That is 3.1 effective orderings, and DFT moved 3.5% of the weight.
volume: 15.65 Å³/atom, spread 0.02 (15.65)
r²SCAN+rVV10 gap: 2.121 eV, spread 0.035 (2.120)
r²SCAN+rVV10 direct gap: 2.136 eV, spread 0.032 (2.135)
gap in the hybrid: 4.375 eV, spread 0.051 (4.373)
mean inverse hole mass: 0.05 per electron mass, spread 0.02 (0.05)
mean inverse electron mass: 0.21 per electron mass, spread 0.00 (0.21)
framework's ε∞: 3.75

Polymorph F1 at 1800 K: F1-28 47%, F1-11 33%, F1-3 15%, F1-1 4.8%. That is 2.8 effective orderings, and DFT moved 2.7% of the weight.
volume: 15.65 Å³/atom, spread 0.02 (15.66)
r²SCAN+rVV10 gap: 2.121 eV, spread 0.032 (2.120)
r²SCAN+rVV10 direct gap: 2.136 eV, spread 0.029 (2.135)
gap in the hybrid: 4.375 eV, spread 0.046 (4.375)
mean inverse hole mass: 0.05 per electron mass, spread 0.02 (0.06)
mean inverse electron mass: 0.21 per electron mass, spread 0.00 (0.21)
framework's ε∞: 3.75

Polymorph F3 at 100 K: F3-1 100%. That is 1.0 effective orderings, and DFT moved 0.1% of the weight.
volume: 15.67 Å³/atom, spread 0.00 (15.67)
r²SCAN+rVV10 gap: 2.173 eV, spread 0.000 (2.173)
r²SCAN+rVV10 direct gap: 2.181 eV, spread 0.000 (2.181)
gap in the hybrid: 4.443 eV, spread 0.000 (4.443)
mean inverse hole mass: 0.06 per electron mass, spread 0.00 (0.06)
mean inverse electron mass: 0.17 per electron mass, spread 0.00 (0.17)

Polymorph F3 at 200 K: F3-1 98%, F3-38 2.4%. That is 1.1 effective orderings, and DFT moved 3.5% of the weight.
volume: 15.67 Å³/atom, spread 0.00 (15.67)
r²SCAN+rVV10 gap: 2.173 eV, spread 0.001 (2.173)
r²SCAN+rVV10 direct gap: 2.181 eV, spread 0.002 (2.181)
gap in the hybrid: 4.443 eV, spread 0.001 (4.443)
mean inverse hole mass: 0.06 per electron mass, spread 0.00 (0.06)
mean inverse electron mass: 0.17 per electron mass, spread 0.00 (0.17)

Polymorph F3 at 300 K: F3-1 88%, F3-38 12%. That is 1.3 effective orderings, and DFT moved 8.6% of the weight.
volume: 15.68 Å³/atom, spread 0.00 (15.68)
r²SCAN+rVV10 gap: 2.174 eV, spread 0.003 (2.174)
r²SCAN+rVV10 direct gap: 2.182 eV, spread 0.003 (2.183)
gap in the hybrid: 4.444 eV, spread 0.002 (4.444)
mean inverse hole mass: 0.06 per electron mass, spread 0.00 (0.06)
mean inverse electron mass: 0.17 per electron mass, spread 0.00 (0.17)

Polymorph F3 at 450 K: F3-1 67%, F3-38 33%. That is 1.8 effective orderings, and DFT moved 11% of the weight.
volume: 15.68 Å³/atom, spread 0.01 (15.68)
r²SCAN+rVV10 gap: 2.175 eV, spread 0.004 (2.176)
r²SCAN+rVV10 direct gap: 2.184 eV, spread 0.005 (2.185)
gap in the hybrid: 4.445 eV, spread 0.004 (4.446)
mean inverse hole mass: 0.06 per electron mass, spread 0.01 (0.05)
mean inverse electron mass: 0.17 per electron mass, spread 0.00 (0.17)

Polymorph F3 at 600 K: F3-1 50%, F3-38 48%, F3-193 1.8%. That is 2.1 effective orderings, and DFT moved 11% of the weight.
volume: 15.68 Å³/atom, spread 0.03 (15.70)
r²SCAN+rVV10 gap: 2.176 eV, spread 0.005 (2.176)
r²SCAN+rVV10 direct gap: 2.185 eV, spread 0.006 (2.185)
gap in the hybrid: 4.446 eV, spread 0.004 (4.446)
mean inverse hole mass: 0.05 per electron mass, spread 0.01 (0.05)
mean inverse electron mass: 0.17 per electron mass, spread 0.01 (0.17)

Polymorph F3 at 750 K: F3-38 56%, F3-1 38%, F3-193 5.2%. That is 2.1 effective orderings, and DFT moved 13% of the weight.
volume: 15.69 Å³/atom, spread 0.05 (15.72)
r²SCAN+rVV10 gap: 2.177 eV, spread 0.009 (2.175)
r²SCAN+rVV10 direct gap: 2.186 eV, spread 0.009 (2.183)
gap in the hybrid: 4.446 eV, spread 0.008 (4.444)
mean inverse hole mass: 0.05 per electron mass, spread 0.01 (0.05)
mean inverse electron mass: 0.17 per electron mass, spread 0.01 (0.16)

Polymorph F3 at 900 K: F3-38 59%, F3-1 30%, F3-193 10%, F3-389 1.3%. That is 2.2 effective orderings, and DFT moved 18% of the weight.
volume: 15.70 Å³/atom, spread 0.06 (15.73)
r²SCAN+rVV10 gap: 2.175 eV, spread 0.016 (2.171)
r²SCAN+rVV10 direct gap: 2.184 eV, spread 0.017 (2.179)
gap in the hybrid: 4.445 eV, spread 0.015 (4.441)
mean inverse hole mass: 0.05 per electron mass, spread 0.01 (0.05)
mean inverse electron mass: 0.17 per electron mass, spread 0.02 (0.15)

Polymorph F3 at 1050 K: F3-38 58%, F3-1 23%, F3-193 15%, F3-389 3.4%. That is 2.4 effective orderings, and DFT moved 20% of the weight.
volume: 15.71 Å³/atom, spread 0.07 (15.74)
r²SCAN+rVV10 gap: 2.172 eV, spread 0.025 (2.164)
r²SCAN+rVV10 direct gap: 2.181 eV, spread 0.026 (2.172)
gap in the hybrid: 4.442 eV, spread 0.024 (4.435)
mean inverse hole mass: 0.05 per electron mass, spread 0.01 (0.05)
mean inverse electron mass: 0.16 per electron mass, spread 0.02 (0.15)

Polymorph F3 at 1200 K: F3-38 55%, F3-193 20%, F3-1 19%, F3-389 7.0%. That is 2.6 effective orderings, and DFT moved 20% of the weight.
volume: 15.72 Å³/atom, spread 0.08 (15.75)
r²SCAN+rVV10 gap: 2.167 eV, spread 0.035 (2.156)
r²SCAN+rVV10 direct gap: 2.176 eV, spread 0.036 (2.164)
gap in the hybrid: 4.438 eV, spread 0.033 (4.428)
mean inverse hole mass: 0.05 per electron mass, spread 0.01 (0.05)
mean inverse electron mass: 0.16 per electron mass, spread 0.03 (0.14)

Polymorph F3 at 1500 K: F3-38 45%, F3-193 26%, F3-389 18%, F3-1 12%. That is 3.2 effective orderings, and DFT moved 18% of the weight.
volume: 15.73 Å³/atom, spread 0.09 (15.75)
r²SCAN+rVV10 gap: 2.152 eV, spread 0.052 (2.138)
r²SCAN+rVV10 direct gap: 2.160 eV, spread 0.053 (2.145)
gap in the hybrid: 4.424 eV, spread 0.048 (4.410)
mean inverse hole mass: 0.05 per electron mass, spread 0.01 (0.04)
mean inverse electron mass: 0.15 per electron mass, spread 0.03 (0.14)

Polymorph F3 at 1800 K: F3-38 34%, F3-389 31%, F3-193 27%, F3-1 7.8%. That is 3.4 effective orderings, and DFT moved 14% of the weight.
volume: 15.74 Å³/atom, spread 0.09 (15.74)
r²SCAN+rVV10 gap: 2.134 eV, spread 0.063 (2.119)
r²SCAN+rVV10 direct gap: 2.142 eV, spread 0.064 (2.127)
gap in the hybrid: 4.407 eV, spread 0.058 (4.394)
mean inverse hole mass: 0.04 per electron mass, spread 0.01 (0.04)
mean inverse electron mass: 0.14 per electron mass, spread 0.03 (0.13)

Polymorph S516, which is taken as one ordered structure, from its state S507:
volume: 15.04 Å³/atom
r²SCAN+rVV10 gap: 2.213 eV
r²SCAN+rVV10 direct gap: 2.219 eV
gap in the hybrid: 4.572 eV
mean inverse hole mass: 0.08 per electron mass
mean inverse electron mass: 0.15 per electron mass

Polymorph S655, which is taken as one ordered structure:
volume: 15.06 Å³/atom
r²SCAN+rVV10 gap: 2.264 eV
r²SCAN+rVV10 direct gap: 2.268 eV
gap in the hybrid: 4.641 eV
mean inverse hole mass: 0.09 per electron mass
mean inverse electron mass: 0.18 per electron mass

Polymorph S938, which is taken as one ordered structure:
volume: 16.14 Å³/atom
r²SCAN+rVV10 gap: 2.103 eV
r²SCAN+rVV10 direct gap: 2.114 eV
gap in the hybrid: 4.367 eV
mean inverse hole mass: 0.04 per electron mass
mean inverse electron mass: 0.28 per electron mass

Polymorph F2 at 100 K: F2-1 96%, F2-35 4.4%. That is 1.1 effective orderings, and DFT moved 4.2% of the weight.
volume: 15.57 Å³/atom, spread 0.07 (15.56)
r²SCAN+rVV10 gap: 2.157 eV, spread 0.010 (2.155)
r²SCAN+rVV10 direct gap: 2.163 eV, spread 0.010 (2.162)
gap in the hybrid: 4.495 eV, spread 0.004 (4.495)
mean inverse hole mass: 0.03 per electron mass, spread 0.03 (0.03)
mean inverse electron mass: 0.14 per electron mass, spread 0.02 (0.14)

Polymorph F2 at 200 K: F2-1 53%, F2-35 32%, F2-455 15%. That is 2.5 effective orderings, and DFT moved 33% of the weight.
volume: 15.72 Å³/atom, spread 0.18 (15.60)
r²SCAN+rVV10 gap: 2.162 eV, spread 0.033 (2.162)
r²SCAN+rVV10 direct gap: 2.168 eV, spread 0.035 (2.168)
gap in the hybrid: 4.479 eV, spread 0.048 (4.496)
mean inverse hole mass: 0.07 per electron mass, spread 0.06 (0.04)
mean inverse electron mass: 0.17 per electron mass, spread 0.03 (0.15)

Polymorph F2 at 300 K: F2-455 43%, F2-35 35%, F2-1 21%. That is 2.8 effective orderings, and DFT moved 40% of the weight.
volume: 15.84 Å³/atom, spread 0.15 (15.70)
r²SCAN+rVV10 gap: 2.148 eV, spread 0.045 (2.172)
r²SCAN+rVV10 direct gap: 2.153 eV, spread 0.048 (2.178)
gap in the hybrid: 4.442 eV, spread 0.068 (4.494)
mean inverse hole mass: 0.08 per electron mass, spread 0.05 (0.08)
mean inverse electron mass: 0.18 per electron mass, spread 0.03 (0.17)

Polymorph F2 at 450 K: F2-455 61%, F2-35 29%, F2-1 7.6%, F2-901 2.4%. That is 2.2 effective orderings, and DFT moved 41% of the weight.
volume: 15.90 Å³/atom, spread 0.10 (15.82)
r²SCAN+rVV10 gap: 2.135 eV, spread 0.045 (2.168)
r²SCAN+rVV10 direct gap: 2.138 eV, spread 0.048 (2.174)
gap in the hybrid: 4.415 eV, spread 0.067 (4.472)
mean inverse hole mass: 0.08 per electron mass, spread 0.05 (0.10)
mean inverse electron mass: 0.18 per electron mass, spread 0.02 (0.18)

Polymorph F2 at 600 K: F2-455 66%, F2-35 24%, F2-901 6.7%, F2-1 4.0%. That is 2.0 effective orderings, and DFT moved 31% of the weight.
volume: 15.92 Å³/atom, spread 0.08 (15.87)
r²SCAN+rVV10 gap: 2.129 eV, spread 0.043 (2.155)
r²SCAN+rVV10 direct gap: 2.131 eV, spread 0.045 (2.160)
gap in the hybrid: 4.404 eV, spread 0.062 (4.446)
mean inverse hole mass: 0.08 per electron mass, spread 0.04 (0.09)
mean inverse electron mass: 0.18 per electron mass, spread 0.02 (0.19)

Polymorph F2 at 750 K: F2-455 65%, F2-35 20%, F2-901 12%, F2-1 2.5%. That is 2.1 effective orderings, and DFT moved 23% of the weight.
volume: 15.93 Å³/atom, spread 0.06 (15.90)
r²SCAN+rVV10 gap: 2.126 eV, spread 0.040 (2.145)
r²SCAN+rVV10 direct gap: 2.128 eV, spread 0.043 (2.149)
gap in the hybrid: 4.399 eV, spread 0.058 (4.428)
mean inverse hole mass: 0.07 per electron mass, spread 0.04 (0.09)
mean inverse electron mass: 0.18 per electron mass, spread 0.02 (0.19)

Polymorph F2 at 900 K: F2-455 63%, F2-35 18%, F2-901 17%, F2-1 1.8%. That is 2.2 effective orderings, and DFT moved 18% of the weight.
volume: 15.93 Å³/atom, spread 0.05 (15.91)
r²SCAN+rVV10 gap: 2.124 eV, spread 0.038 (2.138)
r²SCAN+rVV10 direct gap: 2.126 eV, spread 0.041 (2.141)
gap in the hybrid: 4.396 eV, spread 0.054 (4.417)
mean inverse hole mass: 0.07 per electron mass, spread 0.04 (0.08)
mean inverse electron mass: 0.18 per electron mass, spread 0.02 (0.18)

Polymorph F2 at 1050 K: F2-455 61%, F2-901 22%, F2-35 16%, F2-1 1.4%. That is 2.3 effective orderings, and DFT moved 15% of the weight.
volume: 15.93 Å³/atom, spread 0.05 (15.92)
r²SCAN+rVV10 gap: 2.123 eV, spread 0.036 (2.134)
r²SCAN+rVV10 direct gap: 2.125 eV, spread 0.039 (2.137)
gap in the hybrid: 4.394 eV, spread 0.052 (4.410)
mean inverse hole mass: 0.07 per electron mass, spread 0.03 (0.08)
mean inverse electron mass: 0.18 per electron mass, spread 0.01 (0.18)

Polymorph F2 at 1200 K: F2-455 58%, F2-901 26%, F2-35 15%, F2-1 1.1%. That is 2.3 effective orderings, and DFT moved 13% of the weight.
volume: 15.93 Å³/atom, spread 0.04 (15.92)
r²SCAN+rVV10 gap: 2.122 eV, spread 0.035 (2.131)
r²SCAN+rVV10 direct gap: 2.124 eV, spread 0.037 (2.133)
gap in the hybrid: 4.393 eV, spread 0.049 (4.405)
mean inverse hole mass: 0.07 per electron mass, spread 0.03 (0.08)
mean inverse electron mass: 0.18 per electron mass, spread 0.01 (0.18)

Polymorph F2 at 1500 K: F2-455 54%, F2-901 33%, F2-35 13%. That is 2.4 effective orderings, and DFT moved 10% of the weight.
volume: 15.93 Å³/atom, spread 0.04 (15.93)
r²SCAN+rVV10 gap: 2.122 eV, spread 0.033 (2.128)
r²SCAN+rVV10 direct gap: 2.123 eV, spread 0.035 (2.130)
gap in the hybrid: 4.391 eV, spread 0.046 (4.399)
mean inverse hole mass: 0.07 per electron mass, spread 0.03 (0.08)
mean inverse electron mass: 0.18 per electron mass, spread 0.01 (0.18)

Polymorph F2 at 1800 K: F2-455 50%, F2-901 38%, F2-35 11%. That is 2.4 effective orderings, and DFT moved 7.9% of the weight.
volume: 15.94 Å³/atom, spread 0.04 (15.93)
r²SCAN+rVV10 gap: 2.121 eV, spread 0.031 (2.126)
r²SCAN+rVV10 direct gap: 2.123 eV, spread 0.033 (2.127)
gap in the hybrid: 4.390 eV, spread 0.043 (4.396)
mean inverse hole mass: 0.07 per electron mass, spread 0.03 (0.07)
mean inverse electron mass: 0.18 per electron mass, spread 0.01 (0.18)

Polymorph S315 at 100 K, from its state S315 alone, its lowest in free energy:
volume: 15.67 Å³/atom
r²SCAN+rVV10 gap: 1.991 eV
r²SCAN+rVV10 direct gap: 2.018 eV
gap in the hybrid: 4.274 eV
mean inverse hole mass: 0.20 per electron mass
mean inverse electron mass: -0.02 per electron mass (negative, so the band's curvature isn't resolved)

Polymorph S315 at 200 K, from its state S315 alone, its lowest in free energy:
volume: 15.67 Å³/atom
r²SCAN+rVV10 gap: 1.991 eV
r²SCAN+rVV10 direct gap: 2.018 eV
gap in the hybrid: 4.274 eV
mean inverse hole mass: 0.20 per electron mass
mean inverse electron mass: -0.02 per electron mass (negative, so the band's curvature isn't resolved)

Polymorph S315 at 300 K, from its state S315 alone, its lowest in free energy:
volume: 15.67 Å³/atom
r²SCAN+rVV10 gap: 1.991 eV
r²SCAN+rVV10 direct gap: 2.018 eV
gap in the hybrid: 4.274 eV
mean inverse hole mass: 0.20 per electron mass
mean inverse electron mass: -0.02 per electron mass (negative, so the band's curvature isn't resolved)

Polymorph S315 at 450 K, from its state S315 alone, its lowest in free energy:
volume: 15.67 Å³/atom
r²SCAN+rVV10 gap: 1.991 eV
r²SCAN+rVV10 direct gap: 2.018 eV
gap in the hybrid: 4.274 eV
mean inverse hole mass: 0.20 per electron mass
mean inverse electron mass: -0.02 per electron mass (negative, so the band's curvature isn't resolved)

Polymorph S315 at 600 K, from its state S336 alone, its lowest in free energy:
volume: 15.72 Å³/atom
r²SCAN+rVV10 gap: 2.030 eV
r²SCAN+rVV10 direct gap: 2.070 eV
gap in the hybrid: 4.335 eV
mean inverse hole mass: 0.22 per electron mass
mean inverse electron mass: 0.14 per electron mass

Polymorph S315 at 750 K, from its state S336 alone, its lowest in free energy:
volume: 15.72 Å³/atom
r²SCAN+rVV10 gap: 2.030 eV
r²SCAN+rVV10 direct gap: 2.070 eV
gap in the hybrid: 4.335 eV
mean inverse hole mass: 0.22 per electron mass
mean inverse electron mass: 0.14 per electron mass

Polymorph S315 at 900 K, from its state S336 alone, its lowest in free energy:
volume: 15.72 Å³/atom
r²SCAN+rVV10 gap: 2.030 eV
r²SCAN+rVV10 direct gap: 2.070 eV
gap in the hybrid: 4.335 eV
mean inverse hole mass: 0.22 per electron mass
mean inverse electron mass: 0.14 per electron mass

Polymorph S315 at 1050 K, from its state S336 alone, its lowest in free energy:
volume: 15.72 Å³/atom
r²SCAN+rVV10 gap: 2.030 eV
r²SCAN+rVV10 direct gap: 2.070 eV
gap in the hybrid: 4.335 eV
mean inverse hole mass: 0.22 per electron mass
mean inverse electron mass: 0.14 per electron mass

Polymorph S315 at 1200 K, from its state S336 alone, its lowest in free energy:
volume: 15.72 Å³/atom
r²SCAN+rVV10 gap: 2.030 eV
r²SCAN+rVV10 direct gap: 2.070 eV
gap in the hybrid: 4.335 eV
mean inverse hole mass: 0.22 per electron mass
mean inverse electron mass: 0.14 per electron mass

Polymorph S315 at 1500 K, from its state S336 alone, its lowest in free energy:
volume: 15.72 Å³/atom
r²SCAN+rVV10 gap: 2.030 eV
r²SCAN+rVV10 direct gap: 2.070 eV
gap in the hybrid: 4.335 eV
mean inverse hole mass: 0.22 per electron mass
mean inverse electron mass: 0.14 per electron mass

Polymorph S315 at 1800 K, from its state S336 alone, its lowest in free energy:
volume: 15.72 Å³/atom
r²SCAN+rVV10 gap: 2.030 eV
r²SCAN+rVV10 direct gap: 2.070 eV
gap in the hybrid: 4.335 eV
mean inverse hole mass: 0.22 per electron mass
mean inverse electron mass: 0.14 per electron mass

Polymorph S290, which is taken as one ordered structure, from its state S380:
volume: 15.61 Å³/atom
r²SCAN+rVV10 gap: 1.916 eV
r²SCAN+rVV10 direct gap: 2.014 eV
gap in the hybrid: 4.228 eV
mean inverse hole mass: 0.21 per electron mass
mean inverse electron mass: 0.18 per electron mass

Polymorph F4 at 100 K: F4-1 100%. That is 1.0 effective orderings, and the weights are the potential's.
volume: 15.88 Å³/atom
r²SCAN+rVV10 gap: 2.366 eV
r²SCAN+rVV10 direct gap: 2.380 eV
gap in the hybrid: 4.680 eV
mean inverse hole mass: 0.04 per electron mass
mean inverse electron mass: 0.06 per electron mass

Polymorph F4 at 200 K: F4-1 100%. That is 1.0 effective orderings, and DFT moved 0.3% of the weight.
volume: 15.88 Å³/atom, spread 0.00 (15.88)
r²SCAN+rVV10 gap: 2.366 eV, spread 0.000 (2.366)
r²SCAN+rVV10 direct gap: 2.380 eV, spread 0.000 (2.380)
gap in the hybrid: 4.680 eV, spread 0.000 (4.680)
mean inverse hole mass: 0.04 per electron mass, spread 0.00 (0.04)
mean inverse electron mass: 0.06 per electron mass, spread 0.00 (0.06)

Polymorph F4 at 300 K: F4-1 100%. That is 1.0 effective orderings, and DFT moved 4.6% of the weight.
volume: 15.88 Å³/atom, spread 0.01 (15.89)
r²SCAN+rVV10 gap: 2.366 eV, spread 0.002 (2.365)
r²SCAN+rVV10 direct gap: 2.380 eV, spread 0.002 (2.378)
gap in the hybrid: 4.680 eV, spread 0.003 (4.678)
mean inverse hole mass: 0.04 per electron mass, spread 0.00 (0.04)
mean inverse electron mass: 0.06 per electron mass, spread 0.00 (0.06)

Polymorph F4 at 450 K: F4-1 95%, F4-232 4.8%. That is 1.1 effective orderings, and DFT moved 18% of the weight.
volume: 15.89 Å³/atom, spread 0.04 (15.92)
r²SCAN+rVV10 gap: 2.365 eV, spread 0.007 (2.359)
r²SCAN+rVV10 direct gap: 2.378 eV, spread 0.008 (2.371)
gap in the hybrid: 4.678 eV, spread 0.009 (4.671)
mean inverse hole mass: 0.04 per electron mass, spread 0.01 (0.04)
mean inverse electron mass: 0.06 per electron mass, spread 0.00 (0.06)

Polymorph F4 at 600 K: F4-1 84%, F4-232 16%. That is 1.4 effective orderings, and DFT moved 25% of the weight.
volume: 15.91 Å³/atom, spread 0.07 (15.95)
r²SCAN+rVV10 gap: 2.361 eV, spread 0.012 (2.353)
r²SCAN+rVV10 direct gap: 2.374 eV, spread 0.014 (2.364)
gap in the hybrid: 4.673 eV, spread 0.015 (4.663)
mean inverse hole mass: 0.04 per electron mass, spread 0.01 (0.05)
mean inverse electron mass: 0.06 per electron mass, spread 0.01 (0.07)

Polymorph F4 at 750 K: F4-1 70%, F4-232 30%. That is 1.7 effective orderings, and DFT moved 25% of the weight.
volume: 15.94 Å³/atom, spread 0.08 (15.98)
r²SCAN+rVV10 gap: 2.357 eV, spread 0.015 (2.349)
r²SCAN+rVV10 direct gap: 2.368 eV, spread 0.018 (2.358)
gap in the hybrid: 4.668 eV, spread 0.018 (4.657)
mean inverse hole mass: 0.05 per electron mass, spread 0.02 (0.06)
mean inverse electron mass: 0.07 per electron mass, spread 0.01 (0.07)

Polymorph F4 at 900 K: F4-1 55%, F4-232 45%. That is 2.0 effective orderings, and DFT moved 21% of the weight.
volume: 15.96 Å³/atom, spread 0.09 (16.00)
r²SCAN+rVV10 gap: 2.352 eV, spread 0.016 (2.345)
r²SCAN+rVV10 direct gap: 2.362 eV, spread 0.019 (2.354)
gap in the hybrid: 4.662 eV, spread 0.020 (4.653)
mean inverse hole mass: 0.05 per electron mass, spread 0.02 (0.06)
mean inverse electron mass: 0.07 per electron mass, spread 0.01 (0.07)

Polymorph F4 at 1050 K: F4-232 57%, F4-1 43%. That is 2.0 effective orderings, and DFT moved 17% of the weight.
volume: 15.98 Å³/atom, spread 0.09 (16.01)
r²SCAN+rVV10 gap: 2.348 eV, spread 0.016 (2.343)
r²SCAN+rVV10 direct gap: 2.358 eV, spread 0.019 (2.351)
gap in the hybrid: 4.657 eV, spread 0.020 (4.650)
mean inverse hole mass: 0.06 per electron mass, spread 0.02 (0.06)
mean inverse electron mass: 0.07 per electron mass, spread 0.01 (0.08)

Polymorph F4 at 1200 K: F4-232 67%, F4-1 33%. That is 1.8 effective orderings, and DFT moved 13% of the weight.
volume: 16.00 Å³/atom, spread 0.09 (16.02)
r²SCAN+rVV10 gap: 2.345 eV, spread 0.015 (2.341)
r²SCAN+rVV10 direct gap: 2.354 eV, spread 0.018 (2.349)
gap in the hybrid: 4.653 eV, spread 0.019 (4.648)
mean inverse hole mass: 0.06 per electron mass, spread 0.02 (0.07)
mean inverse electron mass: 0.07 per electron mass, spread 0.01 (0.08)

Polymorph F4 at 1500 K: F4-232 80%, F4-1 20%. That is 1.5 effective orderings, and DFT moved 7.2% of the weight.
volume: 16.02 Å³/atom, spread 0.07 (16.04)
r²SCAN+rVV10 gap: 2.341 eV, spread 0.013 (2.338)
r²SCAN+rVV10 direct gap: 2.349 eV, spread 0.015 (2.346)
gap in the hybrid: 4.648 eV, spread 0.016 (4.645)
mean inverse hole mass: 0.07 per electron mass, spread 0.02 (0.07)
mean inverse electron mass: 0.08 per electron mass, spread 0.01 (0.08)

Polymorph F4 at 1800 K: F4-232 87%, F4-1 13%. That is 1.3 effective orderings, and DFT moved 4.2% of the weight.
volume: 16.04 Å³/atom, spread 0.06 (16.05)
r²SCAN+rVV10 gap: 2.338 eV, spread 0.011 (2.337)
r²SCAN+rVV10 direct gap: 2.346 eV, spread 0.013 (2.345)
gap in the hybrid: 4.645 eV, spread 0.013 (4.643)
mean inverse hole mass: 0.07 per electron mass, spread 0.01 (0.07)
mean inverse electron mass: 0.08 per electron mass, spread 0.01 (0.08)

Polymorph S1708, which is taken as one ordered structure:
volume: 17.85 Å³/atom
r²SCAN+rVV10 gap: 1.959 eV
r²SCAN+rVV10 direct gap: 1.964 eV
gap in the hybrid: 4.286 eV
mean inverse hole mass: 0.14 per electron mass
mean inverse electron mass: 0.21 per electron mass

The average r²SCAN+rVV10 gap of polymorph F1 at 300 K, as each ordering's share times its value:
F1-1: 0.8056 × 2.154 = 1.7349
F1-3: 0.1424 × 2.177 = 0.3100
F1-11: 0.0517 × 2.083 = 0.1076
The sum is 2.1526 over shares of 0.9997, which gives 2.153 eV.

The average r²SCAN+rVV10 gap of polymorph F1 at 900 K, as each ordering's share times its value:
F1-11: 0.4276 × 2.083 = 0.8905
F1-3: 0.2885 × 2.177 = 0.6282
F1-1: 0.1632 × 2.154 = 0.3515
F1-28: 0.1207 × 2.127 = 0.2568
The sum is 2.1269 over shares of 1.0000, which gives 2.127 eV.

The average r²SCAN+rVV10 gap of polymorph F3 at 300 K, as each ordering's share times its value:
F3-1: 0.8769 × 2.173 = 1.9052
F3-38: 0.1230 × 2.181 = 0.2683
The sum is 2.1734 over shares of 0.9999, which gives 2.174 eV.

The average r²SCAN+rVV10 gap of polymorph F3 at 900 K, as each ordering's share times its value:
F3-38: 0.5916 × 2.181 = 1.2902
F3-1: 0.2955 × 2.173 = 0.6420
F3-193: 0.0998 × 2.170 = 0.2167
F3-389: 0.0131 × 2.040 = 0.0266
The sum is 2.1755 over shares of 1.0000, which gives 2.176 eV.

The average r²SCAN+rVV10 gap of polymorph F2 at 300 K, as each ordering's share times its value:
F2-455: 0.4303 × 2.101 = 0.9040
F2-35: 0.3549 × 2.202 = 0.7816
F2-1: 0.2123 × 2.155 = 0.4575
F2-901: 0.0025 × 2.124 = 0.0052
The sum is 2.1483 over shares of 1.0000, which gives 2.148 eV.

The average r²SCAN+rVV10 gap of polymorph F2 at 900 K, as each ordering's share times its value:
F2-455: 0.6319 × 2.101 = 1.3275
F2-35: 0.1790 × 2.202 = 0.3942
F2-901: 0.1710 × 2.124 = 0.3632
F2-1: 0.0181 × 2.155 = 0.0389
The sum is 2.1238 over shares of 1.0000, which gives 2.124 eV.

The average r²SCAN+rVV10 gap of polymorph F4 at 300 K, as each ordering's share times its value:
F4-1: 0.9963 × 2.366 = 2.3577
F4-232: 0.0037 × 2.334 = 0.0088
The sum is 2.3665 over shares of 1.0000, which gives 2.366 eV.

The average r²SCAN+rVV10 gap of polymorph F4 at 900 K, as each ordering's share times its value:
F4-1: 0.5521 × 2.366 = 1.3065
F4-232: 0.4479 × 2.334 = 1.0455
The sum is 2.3521 over shares of 1.0000, which gives 2.352 eV.

The mean density of states of polymorph F1 at 300 K, per eV and atom, every 0.2 eV from -8 eV, with each ordering's valence top or Fermi level at 0:
0.00 0.00 0.00 0.00 0.00 0.00 0.00 0.00 0.00 0.00 0.00 0.00 0.01 0.50 1.27 0.52 0.60 1.01 1.14 1.04 1.06 1.12 1.03 0.93 0.82 0.90 0.89 0.83 0.71 0.92 0.92 0.88 0.78 0.60 0.81 0.56 0.15 0.25 0.39 0.24 0.42 0.03 0.00 0.00 0.00 0.00 0.00 0.00 0.00 0.00 0.03 0.41 0.73 0.61 0.45 0.84 0.78 0.24 0.41 0.57 0.55 0.47 0.36 0.50 0.51 0.76 1.26 0.55 0.09 0.13 0.08

The mean density of states of polymorph F1 at 900 K, per eV and atom, every 0.2 eV from -8 eV, with each ordering's valence top or Fermi level at 0:
0.00 0.00 0.00 0.00 0.00 0.00 0.00 0.00 0.00 0.00 0.00 0.00 0.02 0.57 1.24 0.51 0.62 1.03 1.12 1.04 1.09 1.10 1.02 0.92 0.87 0.87 0.86 0.83 0.69 0.93 0.97 0.90 0.70 0.64 0.85 0.49 0.12 0.20 0.48 0.34 0.28 0.02 0.00 0.00 0.00 0.00 0.00 0.00 0.00 0.00 0.05 0.45 0.73 0.58 0.50 0.85 0.72 0.23 0.43 0.56 0.57 0.44 0.39 0.53 0.48 0.83 1.20 0.48 0.10 0.13 0.08

The mean density of states of polymorph F3 at 300 K, per eV and atom, every 0.2 eV from -8 eV, with each ordering's valence top or Fermi level at 0:
0.00 0.00 0.00 0.00 0.00 0.00 0.00 0.00 0.00 0.00 0.00 0.00 0.00 0.10 1.07 0.95 0.50 0.82 1.06 1.02 0.96 1.13 1.05 0.93 0.82 0.88 0.90 0.94 0.85 0.80 0.90 0.85 0.98 0.71 0.77 0.85 0.35 0.13 0.13 0.48 0.37 0.02 0.00 0.00 0.00 0.00 0.00 0.00 0.00 0.00 0.01 0.18 0.52 0.71 0.54 0.64 0.85 0.52 0.25 0.51 0.57 0.58 0.41 0.42 0.55 0.61 0.84 0.99 0.44 0.11 0.14

The mean density of states of polymorph F3 at 900 K, per eV and atom, every 0.2 eV from -8 eV, with each ordering's valence top or Fermi level at 0:
0.00 0.00 0.00 0.00 0.00 0.00 0.00 0.00 0.00 0.00 0.00 0.00 0.00 0.12 1.03 0.94 0.51 0.80 1.06 1.03 0.95 1.12 1.05 0.94 0.82 0.88 0.90 0.93 0.86 0.80 0.91 0.85 0.97 0.77 0.78 0.82 0.34 0.15 0.17 0.44 0.35 0.02 0.00 0.00 0.00 0.00 0.00 0.00 0.00 0.00 0.02 0.18 0.50 0.69 0.56 0.63 0.84 0.54 0.26 0.51 0.58 0.56 0.41 0.42 0.55 0.60 0.83 0.96 0.49 0.13 0.13

The mean density of states of polymorph F2 at 300 K, per eV and atom, every 0.2 eV from -8 eV, with each ordering's valence top or Fermi level at 0:
0.00 0.00 0.00 0.00 0.00 0.00 0.00 0.00 0.00 0.05 0.33 0.32 0.25 0.16 0.47 0.55 0.64 0.57 0.81 1.02 1.23 1.25 0.89 0.75 0.70 0.79 0.87 0.92 0.88 0.89 0.86 0.97 1.08 0.92 0.80 0.76 0.39 0.30 0.31 0.33 0.27 0.02 0.00 0.00 0.00 0.00 0.00 0.00 0.00 0.00 0.04 0.43 0.59 0.53 0.74 0.75 0.63 0.47 0.43 0.54 0.62 0.43 0.32 0.51 0.60 0.72 0.64 0.52 0.35 0.32

The mean density of states of polymorph F2 at 900 K, per eV and atom, every 0.2 eV from -8 eV, with each ordering's valence top or Fermi level at 0:
0.00 0.00 0.00 0.00 0.00 0.00 0.00 0.00 0.00 0.07 0.34 0.30 0.24 0.19 0.46 0.56 0.61 0.56 0.86 1.02 1.25 1.25 0.88 0.71 0.70 0.84 0.85 0.90 0.87 0.90 0.87 0.98 1.06 0.92 0.81 0.76 0.31 0.35 0.34 0.30 0.27 0.02 0.00 0.00 0.00 0.00 0.00 0.00 0.00 0.00 0.06 0.46 0.57 0.56 0.76 0.74 0.63 0.46 0.42 0.58 0.63 0.38 0.31 0.52 0.61 0.72 0.61 0.52 0.35 0.33

The mean density of states of polymorph F4 at 300 K, per eV and atom, every 0.2 eV from -8 eV, with each ordering's valence top or Fermi level at 0:
0.00 0.00 0.00 0.00 0.00 0.00 0.00 0.00 0.00 0.00 0.00 0.00 0.00 0.03 0.52 1.26 0.82 0.69 0.96 0.85 0.93 1.07 1.02 0.81 0.88 1.03 0.88 0.88 0.94 0.91 0.96 0.99 1.16 0.95 0.84 0.74 0.40 0.16 0.16 0.24 0.25 0.02 0.00 0.00 0.00 0.00 0.00 0.00 0.00 0.00 0.00 0.04 0.48 0.66 0.60 0.70 0.65 0.61 0.42 0.41 0.51 0.57 0.43 0.40 0.66 0.80 0.70 0.76 0.66 0.41 0.16

The mean density of states of polymorph F4 at 900 K, per eV and atom, every 0.2 eV from -8 eV, with each ordering's valence top or Fermi level at 0:
0.00 0.00 0.00 0.00 0.00 0.00 0.00 0.00 0.00 0.00 0.00 0.00 0.00 0.04 0.56 1.09 0.91 0.71 0.93 0.86 0.95 1.04 1.00 0.84 0.86 0.99 0.89 0.89 0.96 0.94 0.97 0.96 1.04 0.96 0.89 0.75 0.45 0.13 0.18 0.30 0.23 0.02 0.00 0.00 0.00 0.00 0.00 0.00 0.00 0.00 0.00 0.04 0.43 0.69 0.59 0.65 0.61 0.66 0.52 0.39 0.47 0.54 0.47 0.42 0.65 0.77 0.70 0.73 0.60 0.46 0.21

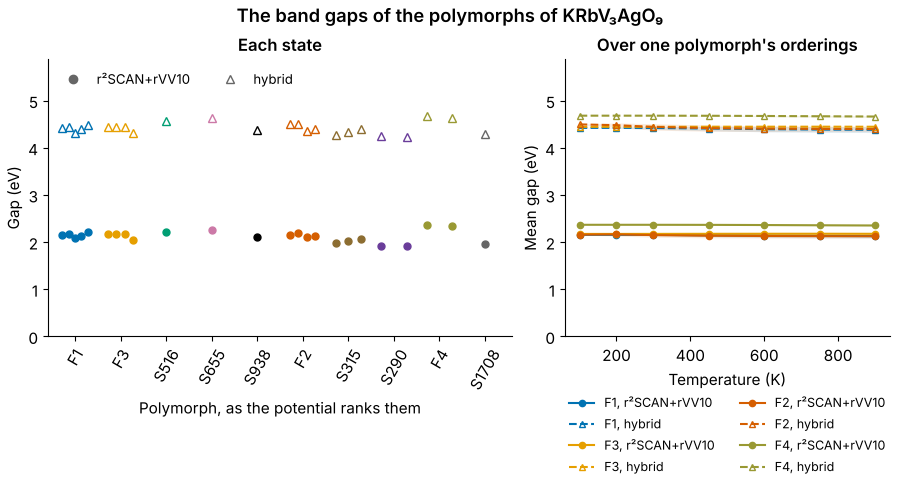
Left, the gaps of each polymorph's states that have DFT, with the hybrid's as triangles; in r²SCAN+rVV10 F1 has 2.08 to 2.21 eV, counting the cell that began quasirandom. Right, each polymorph with shared sites averaged over its own static orderings alone, with their spread shaded. In r²SCAN+rVV10 F1 has 2.15 eV at 300 K and 2.13 at 900 K; F3 has 2.17 eV at 300 K and 2.18 at 900 K; F2 has 2.15 eV at 300 K and 2.12 at 900 K; F4 has 2.37 eV at 300 K and 2.35 at 900 K.

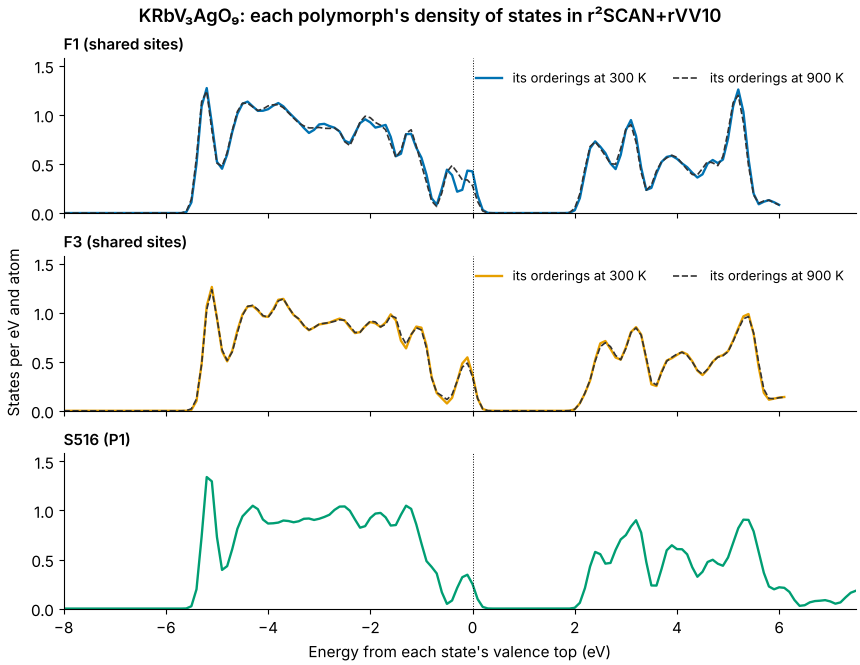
The density of states of F1, F3 and S516, the lowest 3 polymorphs in the potential at 300 K that have DFT. F1 and F3 are each averaged over its own static orderings, as weighted at 300 and 900 K. Each state's valence top is put at 0, and each is smeared by 0.1 eV.
